# Adsorption of small molecules: Sc2Ti3Si3H30, polymorph S52

The nominal charges in Sc2Ti3Si3H30 are Sc +3, Ti +4, Si +4 and H -1.

## Set-up

The slabs are cut from polymorph S52, as DFT relaxed it. Its indices are those of the surface energies.

The adsorption energy is E = E_both − E_slab − E_molecule, which is negative where the molecule binds. It bears on how the crystal takes to air, and on its use as a sensor or a catalyst.

The face is (001), on its best cut. It is the upper side of the (001) slab, whose other side differs and isn't searched. It is in a slab of 228 atoms whose surface cell is 9.45 by 11.38 Å at 90.0°, with one molecule in it. The sites are searched in PET-MAD, an open machine-learned potential trained on r²SCAN, with the D3 dispersion correction added. In each try the molecule is turned at random, lowered at a random place until it touches, and relaxed together with 48 of the slab's atoms. Those over 4 Å under the top are held. Water is also started split, as OH and H. A molecule counts as split if its own bonds have changed. After each try the molecule is taken away and the face relaxed again. If that lies over 0.05 eV under the clean face, the molecule has also set off a change of the face, and E_slab is the changed face's energy. A try doesn't count if it gains over 6 eV, if it only swaps an H with the slab, or if the molecule or a piece of it ends over 4.5 Å from the slab.

## The search

PET-MAD returned −993.9255 eV for the clean slab, and the following for the molecules alone.

| Molecule | Energy (eV) | Bonds (Å) |
| --- | --- | --- |
| H₂O | −15.3019 | O–H 0.96, O–H 0.96 |
| CO₂ | −24.7570 | C–O 1.16, C–O 1.16 |
| CO | −16.0395 | O–C 1.13 |
| NH₃ | −20.7768 | N–H 1.01, N–H 1.01, N–H 1.01 |

### H₂O

The contacts are the shortest distance from each of the molecule's elements to the slab, and name the molecule's atom first. The height is its mean above the face's outermost atom.

| Started | Ended | Energy (eV) | E_slab (eV) | Adsorption energy (eV) | Its bonds (Å) | Closest contacts (Å) | Height (Å) | Face's largest move (Å) | Counts |
| --- | --- | --- | --- | --- | --- | --- | --- | --- | --- |
| split | whole | −1009.4418 | −993.9255 | −0.214 | O–H 0.96, O–H 0.96 | H–H 2.22, O–H 2.42 | −2.42 | 1.17 | yes |
| split | split | −1009.4159 | −993.9255 | −0.188 | none | H–H 0.74, O–H 0.96 | −0.77 | 2.21 | no: it only swapped an H with the slab |
| split | split | −1009.3436 | −993.9255 | −0.116 | O–H 0.96 | H–H 0.74, O–H 0.96 | −1.37 | 2.11 | no: it only swapped an H with the slab |
| whole | whole | −1009.3394 | −993.9255 | −0.112 | O–H 0.96, O–H 0.96 | H–H 2.38, O–H 3.16 | 1.22 | 0.68 | yes |
| whole | whole | −1009.3261 | −993.9255 | −0.099 | O–H 0.96, O–H 0.96 | H–H 2.42, O–H 3.14 | 1.31 | 0.61 | yes |
| whole | whole | −1009.3193 | −993.9255 | −0.092 | O–H 0.96, O–H 0.96 | H–H 2.39, O–H 2.60 | 1.46 | 0.69 | yes |
| whole | whole | −1009.3155 | −993.9255 | −0.088 | O–H 0.96, O–H 0.96 | H–H 2.37, O–H 2.65 | 0.89 | 0.67 | yes |
| whole | whole | −1009.3096 | −993.9255 | −0.082 | O–H 0.96, O–H 0.96 | H–H 2.42, O–H 3.04 | 1.31 | 0.66 | yes |
| whole | whole | −1009.3051 | −993.9255 | −0.078 | O–H 0.96, O–H 0.96 | H–H 2.28, O–H 3.10 | 1.61 | 0.51 | yes |
| split | whole | −1009.2793 | −993.9255 | −0.052 | O–H 0.96, O–H 0.96 | H–H 2.31, O–H 2.53 | 0.66 | 1.06 | yes, though still falling |
| whole | whole | −1009.2772 | −993.9255 | −0.050 | O–H 0.96, O–H 0.96 | H–H 2.42, O–H 2.80 | 1.46 | 0.48 | yes |
| split | split | −1009.2618 | −993.9255 | −0.034 | O–H 0.96 | H–H 0.74, O–H 0.96 | −0.05 | 0.98 | no: it only swapped an H with the slab |
| split | split | −1009.2354 | −993.9255 | −0.008 | O–H 0.96 | H–H 0.74, O–H 0.96 | −1.39 | 1.93 | no: it only swapped an H with the slab |
| split | split | −1003.6992 | −993.9255 | 5.528 | O–H 0.97 | O–H 0.97, H–H 1.28 | −1.15 | 1.28 | no: it only swapped an H with the slab |

### CO₂

| Started | Ended | Energy (eV) | E_slab (eV) | Adsorption energy (eV) | Its bonds (Å) | Closest contacts (Å) | Height (Å) | Face's largest move (Å) | Counts |
| --- | --- | --- | --- | --- | --- | --- | --- | --- | --- |
| whole | whole | −1018.9550 | −993.9255 | −0.272 | C–O 1.16, C–O 1.16 | O–H 2.82, C–H 3.05 | 1.79 | 0.60 | yes |
| whole | whole | −1018.9421 | −993.9255 | −0.260 | C–O 1.16, C–O 1.16 | O–H 2.99, C–H 3.03 | 1.77 | 0.54 | yes |
| whole | whole | −1018.9329 | −993.9255 | −0.250 | C–O 1.16, C–O 1.16 | O–H 2.84, C–H 3.11 | 1.87 | 0.59 | yes |
| whole | whole | −1018.9284 | −993.9255 | −0.246 | C–O 1.16, C–O 1.16 | C–H 3.03, O–H 3.05 | 1.77 | 0.63 | yes |
| whole | whole | −1018.9221 | −993.9255 | −0.240 | C–O 1.16, C–O 1.16 | O–H 2.86, C–H 3.22 | 2.02 | 0.39 | yes |
| whole | whole | −1018.9177 | −993.9255 | −0.235 | C–O 1.16, C–O 1.16 | O–H 2.98, C–H 3.05 | 2.47 | 0.45 | yes |
| whole | whole | −1018.9130 | −993.9255 | −0.231 | C–O 1.16, C–O 1.16 | O–H 2.96, C–H 2.99 | 2.08 | 0.55 | yes |

### CO

| Started | Ended | Energy (eV) | E_slab (eV) | Adsorption energy (eV) | Its bonds (Å) | Closest contacts (Å) | Height (Å) | Face's largest move (Å) | Counts |
| --- | --- | --- | --- | --- | --- | --- | --- | --- | --- |
| whole | whole | −1010.0479 | −993.9255 | −0.083 | O–C 1.13 | O–H 3.35, C–H 3.44 | 2.21 | 0.38 | yes |
| whole | whole | −1010.0465 | −993.9255 | −0.082 | O–C 1.13 | O–H 3.17, C–H 3.28 | 2.00 | 0.56 | yes |
| whole | whole | −1010.0402 | −993.9255 | −0.075 | O–C 1.13 | C–H 3.30, O–H 3.41 | 2.07 | 0.60 | yes |
| whole | whole | −1010.0373 | −993.9255 | −0.072 | O–C 1.13 | C–H 3.44, O–H 3.64 | 2.14 | 0.53 | yes |
| whole | whole | −1010.0354 | −993.9255 | −0.070 | O–C 1.13 | C–H 3.24, O–H 3.66 | 2.54 | 0.49 | yes |
| whole | whole | −1010.0352 | −993.9255 | −0.070 | O–C 1.13 | C–H 3.35, O–H 3.49 | 2.18 | 0.56 | yes |
| whole | whole | −1010.0244 | −993.9255 | −0.059 | O–C 1.13 | C–H 3.27, O–H 3.64 | 2.62 | 0.42 | yes |

### NH₃

| Started | Ended | Energy (eV) | E_slab (eV) | Adsorption energy (eV) | Its bonds (Å) | Closest contacts (Å) | Height (Å) | Face's largest move (Å) | Counts |
| --- | --- | --- | --- | --- | --- | --- | --- | --- | --- |
| whole | whole | −1014.7959 | −993.9255 | −0.094 | N–H 1.01, N–H 1.01, N–H 1.01 | H–H 2.45, N–H 2.67 | 1.52 | 0.76 | yes |
| whole | whole | −1014.7710 | −993.9255 | −0.069 | N–H 1.02, N–H 1.02, N–H 1.02 | H–H 2.49, N–H 2.55 | 1.74 | 0.76 | yes |
| whole | whole | −1014.7705 | −993.9255 | −0.068 | N–H 1.01, N–H 1.02, N–H 1.02 | N–H 2.51, H–H 2.54 | 1.51 | 0.91 | yes |
| whole | whole | −1014.7522 | −993.9255 | −0.050 | N–H 1.02, N–H 1.02, N–H 1.02 | H–H 2.31, N–H 2.55 | 0.87 | 1.13 | yes |
| whole | whole | −1014.7465 | −993.9255 | −0.044 | N–H 1.01, N–H 1.01, N–H 1.02 | H–H 2.45, N–H 2.74 | 2.04 | 0.54 | yes |
| whole | whole | −1014.7117 | −993.9255 | −0.009 | N–H 1.01, N–H 1.01, N–H 1.01 | H–H 2.47, N–H 2.68 | 1.99 | 0.61 | yes |
| whole | whole | −1014.6871 | −993.9255 | 0.015 | N–H 1.01, N–H 1.01, N–H 1.01 | H–H 2.38, N–H 2.90 | 1.08 | 0.87 | yes |

For the most strongly bound try, CO₂, E = −1018.9550 − (−993.9255) − (−24.7570) = −0.272 eV. The whole search took 18 minutes on a machine with 60 CPU cores.

## Result

| Molecule | PET-MAD (eV) | Closest contacts (Å) |
| --- | --- | --- |
| CO₂ | −0.27 | O–H 2.82, C–H 3.05 |
| H₂O | −0.21 | H–H 2.22, O–H 2.42 |
| NH₃ | −0.09 | H–H 2.45, N–H 2.67 |
| CO | −0.08 | O–H 3.35, C–H 3.44 |

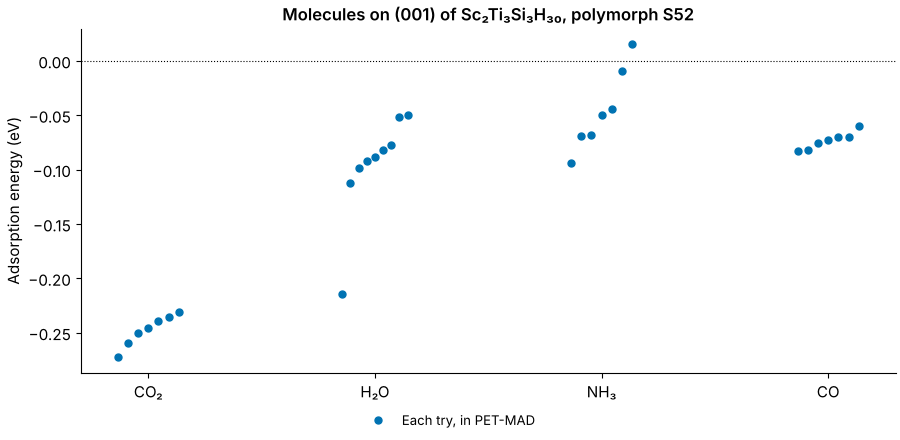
The adsorption energy at the end of each try that counts. Below zero the molecule is bound.

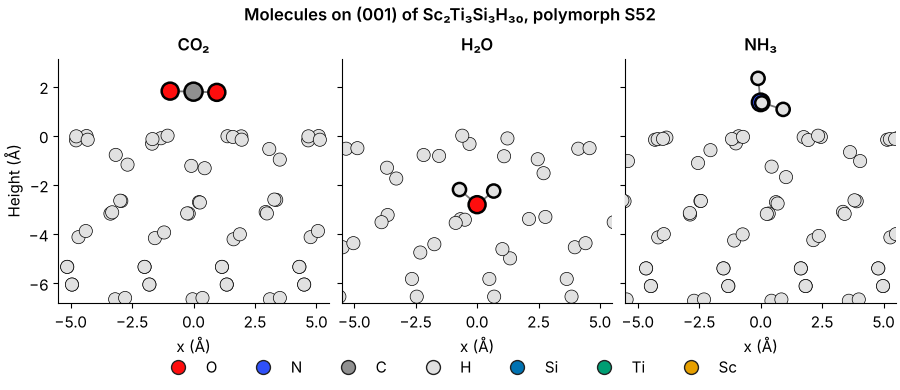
The geometries of the most strongly bound molecules in PET-MAD, seen along y, with a slice of the slab 7.2 Å deep. The molecule's atoms have heavy outlines and are drawn in front, and heights are from the face's outermost atom, which can lie outside the slice.

## Limits

These are static energies at 0 K for one molecule in each cell, with no zero-point energy or entropy. No barrier to splitting was calculated, and a search from random starts can miss the lowest site. Molecules with a spin, such as O₂, were left out, as PET-MAD has none. CO₂ was only started straight, and its lowest try stayed nearly so. Bent and bonded to the face, it might bind far more strongly. Under H₂O an atom of the face moves 1.2 Å. No try has a value in DFT, so these have no error bar.

## Warnings and later runs

These are from the report's output for this calculation, and apply here too.

PET-MAD usually overbinds CO₂. On other faces, DFT bound it more weakly in 95% of 257 checks, by a median of 0.15 eV, or 28%.
